# Work function: Li20Zr2Ti, polymorph F1

The slabs' levels are VASP's, in r²SCAN+rVV10.

Li20Zr2Ti is treated as an alloy, with no charges.

## Set-up

The slabs are cut from polymorph F1, in its state F1-1, as DFT relaxed it. The slabs are those of the surface energies, with the same indices.

As it is calculated here, without spin or U, the crystal is a metal, so it has a work function and no band edges. That is the energy from the Fermi level to the vacuum just outside a face.

## The (001) face

The slab has 23 atoms in 1 repeat of the crystal, and as cut is 48.1 Å thick. No thicker one was run in DFT.

This is VASP's electrostatic energy of an electron, averaged over planes, on the slab's own zero. Each pair is a height above the slab's middle in Å and the energy in eV.

```
−31.06 3.033; −30.56 3.033; −30.06 3.032; −29.56 3.031; −29.06 3.029; −28.56 3.027; −28.06 3.022; −27.56 3.011; −27.06 2.982; −26.56 2.909; −26.06 2.725; −25.56 2.287; −25.06 1.323; −24.56 −0.540; −24.06 −1.470; −23.56 0.606; −23.06 1.620; −22.56 −1.348; −22.06 −11.152; −21.56 −17.984; −21.06 −9.305; −20.56 −2.177; −20.06 −6.803; −19.56 −13.109; −19.06 −6.334; −18.56 −2.398; −18.06 −10.259; −17.56 −18.014; −17.06 −10.061; −16.56 −0.789; −16.06 1.711; −15.56 0.450; −15.06 −0.957; −14.56 0.543; −14.06 1.601; −13.56 0.500; −13.06 −1.297; −12.56 −0.127; −12.06 1.679; −11.56 1.231; −11.06 −0.910; −10.56 −0.910; −10.06 1.289; −9.56 1.823; −9.06 0.087; −8.56 −1.336; −8.06 0.361; −7.56 1.758; −7.06 0.921; −6.56 −1.132; −6.06 −0.501; −5.56 1.474; −5.06 1.356; −4.56 −0.702; −4.06 −1.045; −3.56 1.054; −3.06 1.697; −2.56 0.045; −2.06 −1.316; −1.56 0.402; −1.06 1.768; −0.56 0.879; −0.06 −1.174; 0.44 −0.478; 0.94 1.533; 1.44 1.450; 1.94 −0.621; 2.44 −1.096; 2.94 1.000; 3.44 1.761; 3.94 0.258; 4.44 −1.331; 4.94 0.185; 5.44 1.722; 5.94 0.978; 6.44 −1.098; 6.94 −0.598; 7.44 1.446; 7.94 1.477; 8.44 −0.551; 8.94 −1.132; 9.44 0.938; 9.94 1.741; 10.44 0.276; 10.94 −1.338; 11.44 0.166; 11.94 1.798; 12.44 1.178; 12.94 −0.973; 13.44 −0.795; 13.94 1.328; 14.44 1.640; 14.94 −0.246; 15.44 −1.253; 15.94 0.684; 16.44 1.745; 16.94 0.565; 17.44 −1.282; 17.94 −0.131; 18.44 1.630; 18.94 1.128; 19.44 −0.974; 19.94 −0.789; 20.44 1.393; 20.94 1.818; 21.44 0.031; 21.94 −1.346; 22.44 0.428; 22.94 1.819; 23.44 0.845; 23.94 −1.497; 24.44 −1.128; 24.94 1.141; 25.44 2.502; 25.94 3.156; 26.44 3.445; 26.94 3.565; 27.44 3.613; 27.94 3.632; 28.44 3.640; 28.94 3.644; 29.44 3.646; 29.94 3.647; 30.44 3.648; 30.94 3.648
```

The vacuum level, read 1.5 Å from the cell's edge, is 3.032 eV below the slab and 3.647 above it. It changes by 0.002 eV over the next 0.7 Å inward.

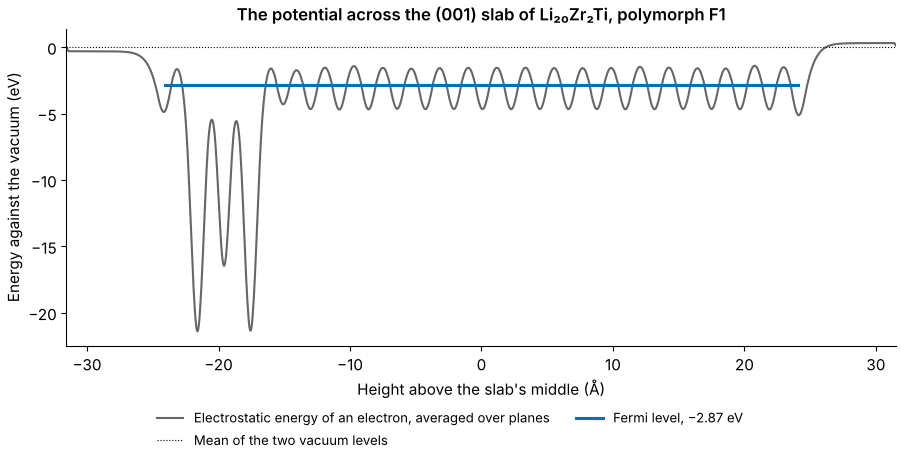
The potential across the (001) slab in r²SCAN+rVV10, with its Fermi level. The step at the cell's edge is the dipole correction.

```
 E-fermi :   0.4738     XC(G=0):  -6.6857     alpha+bet : -8.9728
```

The slab's Fermi level is 0.474 eV, so its work function is 2.56 and 3.17 eV below and above.

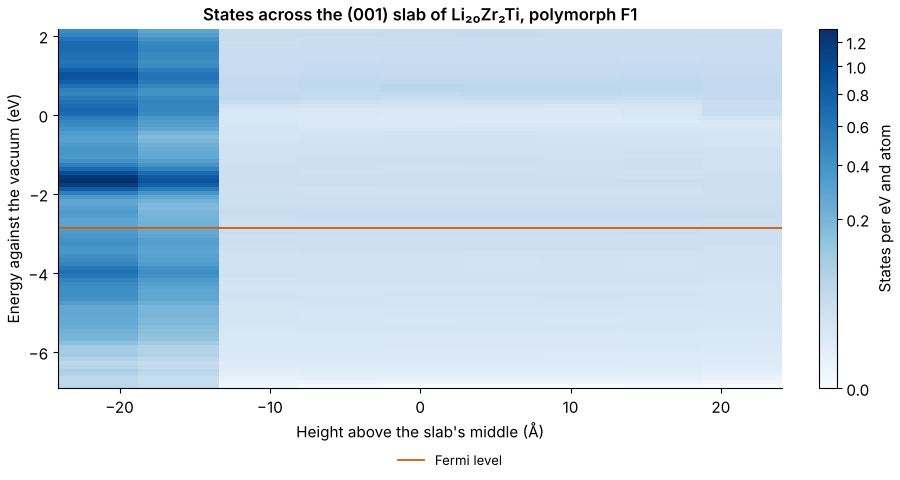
The density of states in slices across the (001) slab in r²SCAN+rVV10, counting only what lies within the atoms' spheres, with each atom shared between its two nearest slices. It comes from a 16×16×1 mesh with each level broadened by a Gaussian of 0.1 eV, so edges are blurred and a wide band can show false dips. The colour scale is stretched at its low end, so that faint states show.

## The (100) face

The slab has 69 atoms in 3 repeats of the crystal, and as cut is 9.1 Å thick. No thicker one was run in DFT.

This is VASP's electrostatic energy of an electron, averaged over planes, on the slab's own zero. Each pair is a height above the slab's middle in Å and the energy in eV.

```
−11.54 1.712; −11.04 1.713; −10.54 1.714; −10.04 1.715; −9.54 1.716; −9.04 1.716; −8.54 1.715; −8.04 1.709; −7.54 1.693; −7.04 1.650; −6.54 1.546; −6.04 1.313; −5.54 0.952; −5.04 0.374; −4.54 −1.013; −4.04 −2.292; −3.54 −2.621; −3.04 −3.177; −2.54 −3.055; −2.04 −2.300; −1.54 −2.317; −1.04 −2.265; −0.54 −2.342; −0.04 −3.253; 0.46 −3.247; 0.96 −2.289; 1.46 −2.151; 1.96 −2.288; 2.46 −2.362; 2.96 −3.224; 3.46 −3.433; 3.96 −2.272; 4.46 −0.875; 4.96 0.428; 5.46 1.214; 5.96 1.584; 6.46 1.746; 6.96 1.814; 7.46 1.841; 7.96 1.853; 8.46 1.858; 8.96 1.861; 9.46 1.863; 9.96 1.865; 10.46 1.866; 10.96 1.868; 11.46 1.869
```

The vacuum level, read 1.5 Å from the cell's edge, is 1.714 eV below the slab and 1.867 above it. It changes by 0.002 eV over the next 0.7 Å inward.

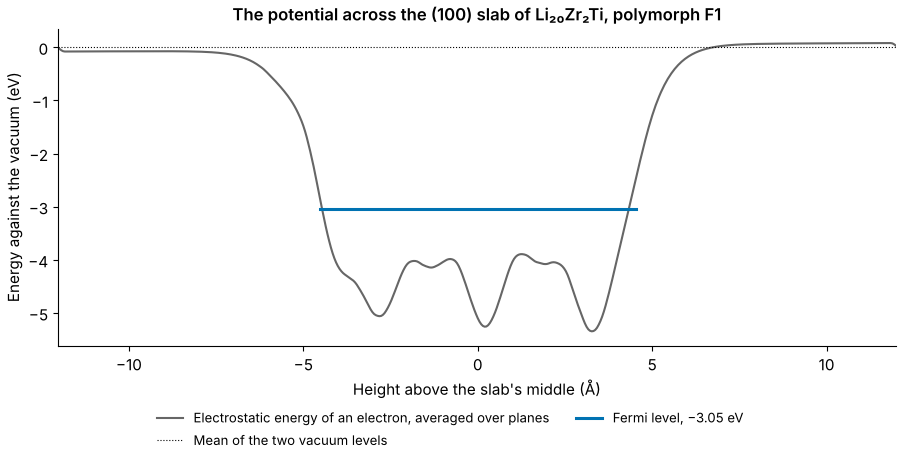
The potential across the (100) slab in r²SCAN+rVV10, with its Fermi level.

At each point of the relaxation the driver returned the mean vacuum level and the Fermi level, in eV.

| Point | Vacuum | Fermi level | Difference |
| --- | --- | --- | --- |
| 1 | 1.792 | −1.256 | 3.048 |
| 2 | 1.791 | −1.256 | 3.047 |

```
 E-fermi :  -1.2556     XC(G=0):  -3.8554     alpha+bet : -4.3556
```

The slab's Fermi level is −1.256 eV, so its work function is 2.97 and 3.12 eV below and above.

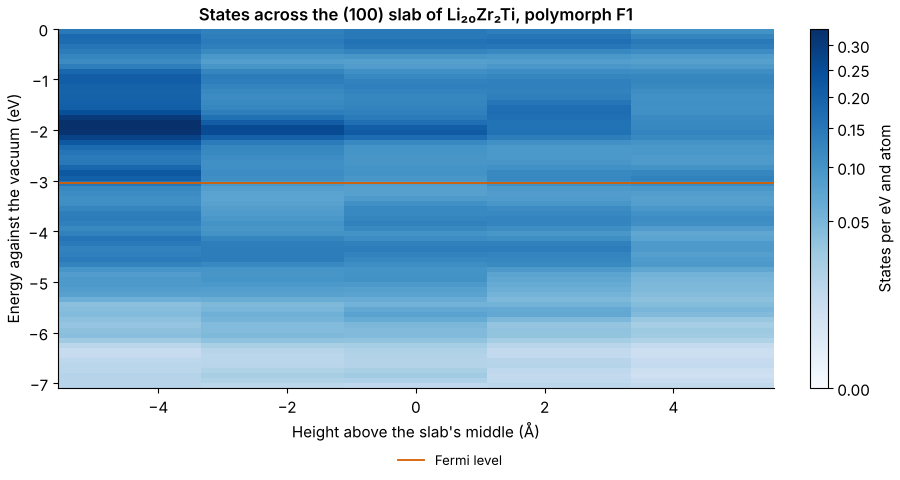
The density of states in slices across the (100) slab in r²SCAN+rVV10, counting only what lies within the atoms' spheres, with each atom shared between its two nearest slices. It comes from a 11×1×1 mesh with each level broadened by a Gaussian of 0.1 eV, so edges are blurred and a wide band can show false dips. The colour scale is stretched at its low end, so that faint states show.

## The (0 1 −2) face

The slab has 69 atoms in 3 repeats of the crystal, and as cut is 8.9 Å thick. No thicker one was run in DFT.

This is VASP's electrostatic energy of an electron, averaged over planes, on the slab's own zero. Each pair is a height above the slab's middle in Å and the energy in eV.

```
−11.47 1.799; −10.97 1.799; −10.47 1.799; −9.97 1.799; −9.47 1.798; −8.97 1.798; −8.47 1.797; −7.97 1.794; −7.47 1.786; −6.97 1.764; −6.47 1.706; −5.97 1.560; −5.47 1.201; −4.97 0.355; −4.47 −1.323; −3.97 −2.548; −3.47 −2.935; −2.97 −3.053; −2.47 −2.757; −1.97 −2.563; −1.47 −2.522; −0.97 −2.345; −0.47 −2.672; 0.03 −3.128; 0.53 −2.845; 1.03 −2.350; 1.53 −2.424; 2.03 −2.394; 2.53 −2.569; 3.03 −3.243; 3.53 −3.070; 4.03 −2.026; 4.53 −0.678; 5.03 0.573; 5.53 1.264; 6.03 1.580; 6.53 1.715; 7.03 1.770; 7.53 1.791; 8.03 1.800; 8.53 1.803; 9.03 1.804; 9.53 1.805; 10.03 1.805; 10.53 1.805; 11.03 1.806; 11.53 1.806
```

The vacuum level, read 1.5 Å from the cell's edge, is 1.799 eV below the slab and 1.805 above it. It changes by 0.000 eV over the next 0.7 Å inward.

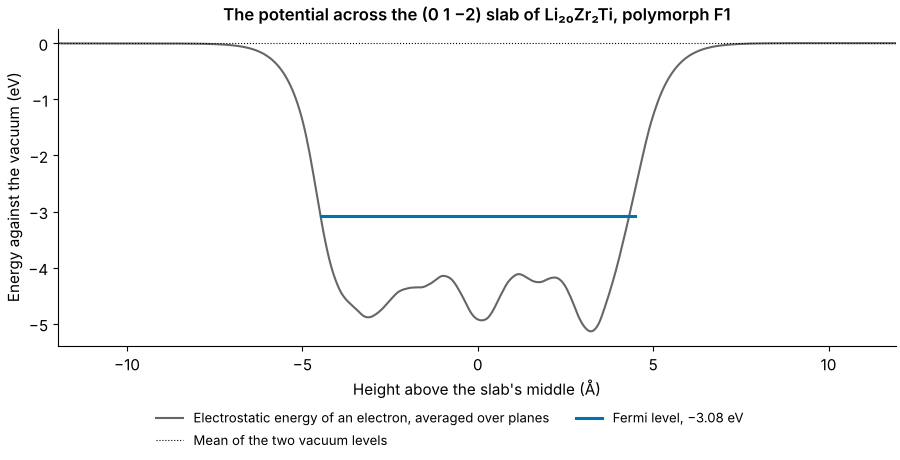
The potential across the (0 1 −2) slab in r²SCAN+rVV10, with its Fermi level.

At each point of the relaxation the driver returned the mean vacuum level and the Fermi level, in eV.

| Point | Vacuum | Fermi level | Difference |
| --- | --- | --- | --- |
| 1 | 1.808 | −1.293 | 3.101 |
| 2 | 1.802 | −1.283 | 3.085 |

```
 E-fermi :  -1.2829     XC(G=0):  -3.8306     alpha+bet : -4.3328
```

The slab's Fermi level is −1.283 eV, so its work function is 3.08 and 3.09 eV below and above.

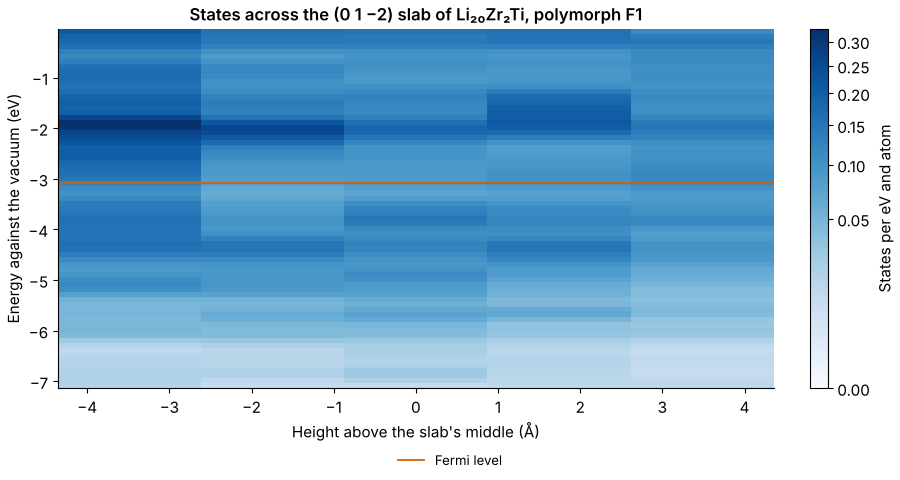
The density of states in slices across the (0 1 −2) slab in r²SCAN+rVV10, counting only what lies within the atoms' spheres, with each atom shared between its two nearest slices. It comes from a 11×1×1 mesh with each level broadened by a Gaussian of 0.1 eV, so edges are blurred and a wide band can show false dips. The colour scale is stretched at its low end, so that faint states show.

## Result and limits

In r²SCAN+rVV10 the work function is 2.56 and 3.17 eV on the two sides of (001), 2.97 and 3.12 eV on the two sides of (100) and 3.08 and 3.09 eV on the two sides of (0 1 −2). The faces are clean and in vacuum. Water, adsorbates or another termination add dipoles, which would move these levels. Spin–orbit coupling is left out. (001) is at PET-MAD's geometry, and has no error bar.
